# The electronic properties of each polymorph of Ta3Al5Te12N2

The nominal charges in Ta3Al5Te12N2 are Ta +5, Al +3, Te -2 and N -3. A search with a learned interatomic potential found its low states, of which a few were chosen to stand for the rest. The states were relaxed in DFT (VASP 6.6.1, r²SCAN+rVV10, PAW, a cutoff of 600 eV, no spin-orbit coupling and no U), keeping their symmetry. They were picked by the potential's energies, as the lowest states of the close polymorphs and of some unlike ones, so some low states are left out. The relaxations used a coarser k-mesh than the final energies and bands. A structure is given by its space group, its conventional cell in Å and degrees, and one atom of each site, with its Wyckoff position and fractional coordinates. Wave vectors and meshes refer to the primitive cell that was calculated, which isn't always the one printed. An atom's neighbours are those within 1.2 times the distance of its nearest, with each distance scaled by the two atoms' covalent radii, and any within the sum of those radii.

The polymorphs in DFT, with the static energy of the lowest state calculated for each, in meV per atom above the lowest of all and then against the competing mixture:
S1: 0.0, +130.3
S16: +2.5, +132.8
S3: +2.7, +133.1
S13: +3.1, +133.4
S5: +4.1, +134.4
S9: +4.5, +134.8
S11: +5.6, +135.9
S7: +5.6, +135.9
S8: +5.8, +136.1
S10: +6.3, +136.6
S24: +6.8, +137.1
S6: +11.0, +141.3
S125: +36.4, +166.7
In static DFT Ta3Al5Te12N2 lies 130.3 meV/atom above AlN, Al2Te3, TaTe4 and TaTe2, which are DFT's lowest mixture of the solids that the potential put in a mixture at any temperature. With the potential's free energies shifted by DFT, the lowest polymorph with DFT and its free energy above the products in meV per atom are S1 at +126.4 at 100 K, S1 at +123.3 at 300 K, S1 at +120.4 at 450 K, S1 at +117.4 at 600 K and S16 at +110.9 at 900 K. On that basis, at 100, 300, 450, 600 and 900 K Ta3Al5Te12N2 is unstable, and would split into Al2Te3, AlN, TaTe2 and TaTe4.

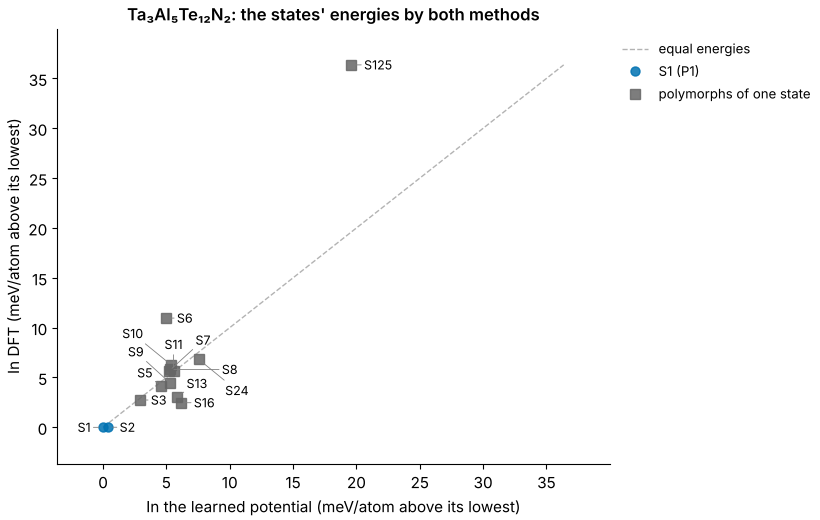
The static energies of the 14 states relaxed in r²SCAN+rVV10 against the learned potential's, by polymorph. Both put S1 lowest. After a common shift the two differ by 4.8 meV/atom, as a root mean square.

## Each polymorph's properties

The polymorphs' properties are for static structures, with no thermal expansion and no shift of the gap by vibrations.

Polymorph S16, which is taken as one ordered structure:
volume: 30.30 Å³/atom
r²SCAN+rVV10 gap: 0.403 eV
r²SCAN+rVV10 direct gap: 0.411 eV
gap in the hybrid: 0.669 eV
mean inverse hole mass: 1.62 per electron mass
mean inverse electron mass: -0.58 per electron mass (negative, so the band's curvature isn't resolved)

Polymorph S3, which is taken as one ordered structure:
volume: 29.93 Å³/atom
r²SCAN+rVV10 gap: 0.120 eV
r²SCAN+rVV10 direct gap: 0.120 eV
gap in the hybrid: 0.309 eV
mean inverse hole mass: 0.32 per electron mass
mean inverse electron mass: 0.93 per electron mass

Polymorph S13, which is taken as one ordered structure:
volume: 30.26 Å³/atom
r²SCAN+rVV10 gap: 0.220 eV
r²SCAN+rVV10 direct gap: 0.220 eV
gap in the hybrid: 0.481 eV
mean inverse hole mass: 1.66 per electron mass
mean inverse electron mass: 1.55 per electron mass

Polymorph S5, which is taken as one ordered structure:
volume: 29.88 Å³/atom
r²SCAN+rVV10 gap: 0.232 eV
r²SCAN+rVV10 direct gap: 0.234 eV
gap in the hybrid: 0.478 eV
mean inverse hole mass: 1.85 per electron mass
mean inverse electron mass: 0.97 per electron mass

Polymorph S9, which is taken as one ordered structure:
volume: 30.87 Å³/atom
r²SCAN+rVV10 gap: 0.230 eV
r²SCAN+rVV10 direct gap: 0.241 eV
gap in the hybrid: 0.485 eV
mean inverse hole mass: 2.47 per electron mass
mean inverse electron mass: 1.17 per electron mass

Polymorph S11, which is taken as one ordered structure:
volume: 30.66 Å³/atom
r²SCAN+rVV10 gap: 0.240 eV
r²SCAN+rVV10 direct gap: 0.266 eV
gap in the hybrid: 0.486 eV
mean inverse hole mass: 2.20 per electron mass
mean inverse electron mass: -0.27 per electron mass (negative, so the band's curvature isn't resolved)

Polymorph S7, which is taken as one ordered structure:
volume: 30.22 Å³/atom
r²SCAN+rVV10 gap: 0.297 eV
r²SCAN+rVV10 direct gap: 0.325 eV
gap in the hybrid: 0.518 eV
mean inverse hole mass: -0.76 per electron mass (negative, so the band's curvature isn't resolved)
mean inverse electron mass: 0.67 per electron mass

Polymorph S8, which is taken as one ordered structure:
volume: 30.28 Å³/atom
r²SCAN+rVV10 gap: 0.090 eV
r²SCAN+rVV10 direct gap: 0.091 eV
mean inverse hole mass: 0.64 per electron mass
mean inverse electron mass: 0.58 per electron mass

Polymorph S10, which is taken as one ordered structure:
volume: 29.88 Å³/atom
r²SCAN+rVV10 gap: 0.210 eV
r²SCAN+rVV10 direct gap: 0.227 eV
gap in the hybrid: 0.435 eV
mean inverse hole mass: 0.84 per electron mass
mean inverse electron mass: 0.76 per electron mass

Polymorph S24, which is taken as one ordered structure:
volume: 30.68 Å³/atom
r²SCAN+rVV10 gap: 0.231 eV
r²SCAN+rVV10 direct gap: 0.247 eV
gap in the hybrid: 0.484 eV
mean inverse hole mass: 2.51 per electron mass
mean inverse electron mass: -0.24 per electron mass (negative, so the band's curvature isn't resolved)

Polymorph S6, which is taken as one ordered structure:
volume: 29.67 Å³/atom
share that is metallic: 1.00
r²SCAN+rVV10 gap: 0.000 eV
density of states at the Fermi level: 0.180 per eV and atom

Polymorph S125, which is taken as one ordered structure:
volume: 26.93 Å³/atom
share that is metallic: 1.00
r²SCAN+rVV10 gap: 0.000 eV
density of states at the Fermi level: 0.244 per eV and atom

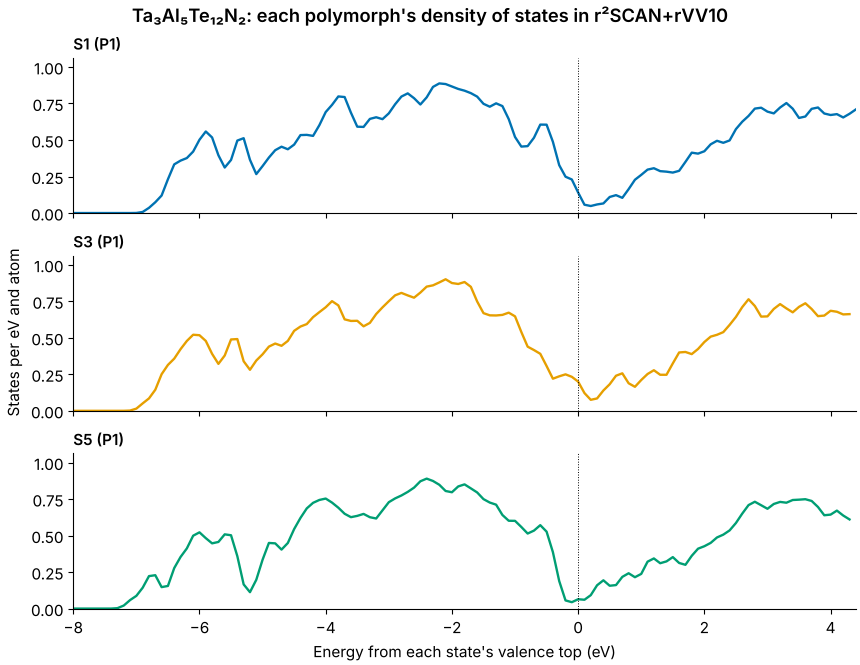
The density of states of S1, S3 and S5, the lowest 3 polymorphs in the potential at 300 K that have DFT. Each state's valence top is put at 0, and each is smeared by 0.1 eV.
